# Thermal expansion and heat capacity: Zn3Ag2As2O9, polymorph S1

The nominal charges in Zn3Ag2As2O9 are Zn +2, Ag +1, As +5 and O -2.

The phonons here are calculated in the learned interatomic potential that was used for the structure search.

A harmonic crystal doesn't expand. A real one does because its frequencies change with strain, so that straining it can lower the phonons' free energy at the cost of some elastic energy. Two routes are taken. The first expands to first order about the static structure, which gives every direction. The second finds the least of the free energy over several volumes, which also gives the bulk modulus against temperature, but it keeps the static shape of the cell at each volume. Neither includes the change of frequency that the phonons' own amplitudes bring.

Polymorph S1's values are those of ordering S1 (P1, 16 atoms) alone. It stands for 100% of the weight at 300 K, which is its own and that of any other orderings that weren't calculated and are assigned to it. It is periodic, so disorder among the sites isn't included.

## Polymorph S1

The ordering (P1, 16 atoms) was taken from DFT and relaxed again in the learned potential, since phonons need a structure at rest in the forces that are used. Its volume went from 12.565 to 12.606 Å³ per atom, a change of 0.3%, and the furthest that an atom moved within the cell was 0.067 Å. The conventional cell is then a = 5.645, b = 5.782 and c = 6.719 Å, with α = 104.3°, β = 104.0° and γ = 97.8°.

The force constants come from moving each of the 16 atoms of the primitive cell by ±0.02 Å along three axes, in a supercell of 3040 atoms whose shortest repeat is 36.1 Å. On a mesh of 10×10×10 wave vectors, which avoids Γ, the frequencies reach 28.19 THz and average 10.45 THz. The lowest is 0.15 THz, so none is imaginary.

The mesh's modes are spread as follows, per atom of the crystal. Each mode is divided among the elements by their shares of its kinetic energy.

| Frequency (THz) | All | O | Zn | As | Ag |
| --- | --- | --- | --- | --- | --- |
| 0.00 to 0.94 | 0.0124 | 0.0020 | 0.0029 | 0.0020 | 0.0055 |
| 0.94 to 1.88 | 0.2217 | 0.0207 | 0.0275 | 0.0154 | 0.1581 |
| 1.88 to 2.82 | 0.2029 | 0.0307 | 0.0438 | 0.0230 | 0.1053 |
| 2.82 to 3.76 | 0.2632 | 0.0577 | 0.1128 | 0.0355 | 0.0572 |
| 3.76 to 4.70 | 0.2333 | 0.0725 | 0.1044 | 0.0356 | 0.0208 |
| 4.70 to 5.64 | 0.1835 | 0.0721 | 0.0691 | 0.0324 | 0.0100 |
| 5.64 to 6.58 | 0.1931 | 0.0864 | 0.0582 | 0.0406 | 0.0079 |
| 6.58 to 7.52 | 0.1391 | 0.0707 | 0.0397 | 0.0243 | 0.0044 |
| 7.52 to 8.46 | 0.1159 | 0.0666 | 0.0292 | 0.0181 | 0.0020 |
| 8.46 to 9.40 | 0.1288 | 0.0862 | 0.0311 | 0.0097 | 0.0017 |
| 9.40 to 10.34 | 0.1126 | 0.0940 | 0.0078 | 0.0100 | 0.0008 |
| 10.34 to 11.28 | 0.0421 | 0.0329 | 0.0025 | 0.0066 | 0.0001 |
| 11.28 to 12.22 | 0.1309 | 0.1079 | 0.0051 | 0.0176 | 0.0003 |
| 12.22 to 13.15 | 0.1342 | 0.1136 | 0.0048 | 0.0155 | 0.0003 |
| 13.15 to 14.09 | 0.0776 | 0.0692 | 0.0023 | 0.0060 | 0.0001 |
| 14.09 to 15.03 | 0.0791 | 0.0704 | 0.0034 | 0.0052 | 0.0001 |
| 15.03 to 15.97 | 0.0651 | 0.0564 | 0.0041 | 0.0045 | 0.0001 |
| 15.97 to 16.91 | 0.1016 | 0.0910 | 0.0081 | 0.0025 | 0.0001 |
| 16.91 to 17.85 | 0.0003 | 0.0002 | 0.0000 | 0.0000 | 0.0000 |
| 18.79 to 19.73 | 0.0329 | 0.0302 | 0.0025 | 0.0002 | 0.0000 |
| 19.73 to 20.67 | 0.0296 | 0.0271 | 0.0023 | 0.0002 | 0.0000 |
| 22.55 to 23.49 | 0.0600 | 0.0491 | 0.0001 | 0.0109 | 0.0000 |
| 23.49 to 24.43 | 0.0950 | 0.0811 | 0.0002 | 0.0137 | 0.0000 |
| 24.43 to 25.37 | 0.1579 | 0.1383 | 0.0003 | 0.0193 | 0.0000 |
| 25.37 to 26.31 | 0.1150 | 0.0988 | 0.0002 | 0.0160 | 0.0000 |
| 26.31 to 27.25 | 0.0096 | 0.0080 | 0.0000 | 0.0016 | 0.0000 |
| 27.25 to 28.19 | 0.0625 | 0.0537 | 0.0001 | 0.0087 | 0.0000 |

### Heat capacity and entropy

With x = hν/kT, a mode adds k·x²eˣ/(eˣ − 1)² to the heat capacity, k[x/(eˣ − 1) − ln(1 − e⁻ˣ)] to the entropy, and hν/2 + kT ln(1 − e⁻ˣ) to the free energy. These are averaged over the mesh, and given per atom. The mean square frequency is 172.14 THz², which corresponds to a Debye temperature of (h/k)·√(5⟨ν²⟩/3) = 813 K.

| T (K) | Free energy (meV) | Energy (meV) | Entropy (k) | Cv (k) | Cv (J/(g K)) |
| --- | --- | --- | --- | --- | --- |
| 0 | 64.81 | 64.81 | 0.0000 | 0.0000 | 0.0000 |
| 30 | 64.71 | 65.04 | 0.1278 | 0.2815 | 0.0531 |
| 40 | 64.56 | 65.35 | 0.2305 | 0.4398 | 0.0829 |
| 50 | 64.31 | 65.80 | 0.3453 | 0.5925 | 0.1117 |
| 75 | 63.24 | 67.45 | 0.6513 | 0.9283 | 0.1750 |
| 100 | 61.51 | 69.75 | 0.9571 | 1.2015 | 0.2265 |
| 125 | 59.13 | 72.59 | 1.2501 | 1.4266 | 0.2689 |
| 150 | 56.13 | 75.87 | 1.5274 | 1.6149 | 0.3044 |
| 200 | 48.44 | 83.51 | 2.0349 | 1.9126 | 0.3605 |
| 250 | 38.68 | 92.25 | 2.4868 | 2.1357 | 0.4026 |
| 300 | 27.07 | 101.83 | 2.8919 | 2.3054 | 0.4346 |
| 350 | 13.81 | 112.06 | 3.2574 | 2.4352 | 0.4590 |
| 400 | −0.95 | 122.78 | 3.5894 | 2.5349 | 0.4779 |
| 450 | −17.08 | 133.87 | 3.8926 | 2.6124 | 0.4925 |
| 500 | −34.46 | 145.26 | 4.1711 | 2.6732 | 0.5039 |
| 600 | −72.59 | 168.70 | 4.6668 | 2.7602 | 0.5203 |
| 700 | −114.70 | 192.75 | 5.0969 | 2.8176 | 0.5311 |
| 800 | −160.29 | 217.21 | 5.4758 | 2.8570 | 0.5386 |
| 900 | −208.96 | 241.96 | 5.8141 | 2.8852 | 0.5439 |
| 1000 | −260.40 | 266.91 | 6.1192 | 2.9059 | 0.5478 |

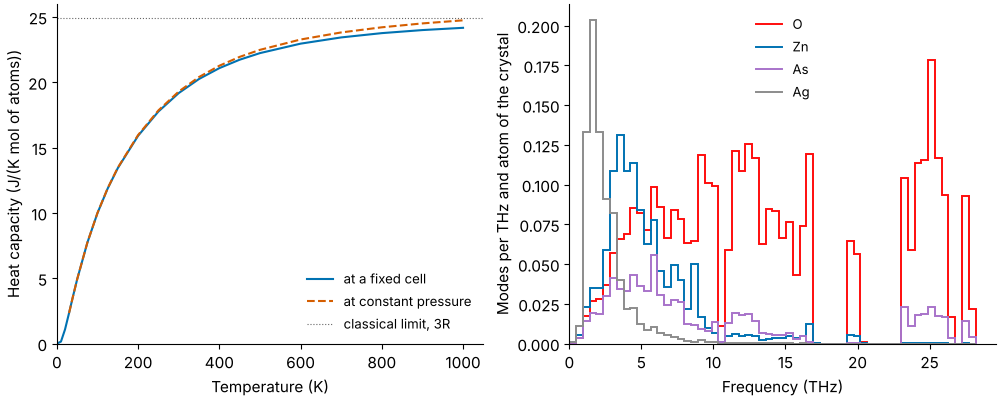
The lattice's heat capacity in S1 (left), and the density of the phonons from which it comes, divided among the elements by their shares of each mode's kinetic energy (right).

### Stiffness

The cell was strained by ±0.6% in each of the six Voigt directions, with shears as engineering strains, and its atoms were relaxed each time. x, y and z are the Cartesian axes in which the conventional cell's unit vectors are a = (1.000, 0.000, 0.000), b = (−0.136, 0.991, 0.000), c = (−0.241, −0.283, 0.928). Stresses are in GPa, and positive in tension.

| Strain | xx | yy | zz | yz | xz | xy | Energy (meV/atom) | Largest shift (Å) |
| --- | --- | --- | --- | --- | --- | --- | --- | --- |
| +xx | 0.886 | 0.456 | 0.454 | −0.009 | 0.205 | −0.041 | 0.209 | 0.016 |
| −xx | −0.890 | −0.477 | −0.465 | 0.012 | −0.214 | 0.042 | 0.210 | 0.017 |
| +yy | 0.456 | 0.868 | 0.485 | −0.042 | 0.124 | 0.013 | 0.206 | 0.015 |
| −yy | −0.476 | −0.884 | −0.495 | 0.037 | −0.132 | −0.013 | 0.208 | 0.015 |
| +zz | 0.450 | 0.481 | 0.849 | −0.020 | 0.112 | −0.009 | 0.202 | 0.013 |
| −zz | −0.468 | −0.498 | −0.897 | 0.024 | −0.110 | 0.006 | 0.210 | 0.013 |
| +yz | −0.011 | −0.040 | −0.021 | 0.244 | 0.022 | 0.035 | 0.057 | 0.008 |
| −yz | 0.009 | 0.039 | 0.021 | −0.244 | −0.021 | −0.037 | 0.058 | 0.009 |
| +xz | 0.209 | 0.127 | 0.111 | 0.021 | 0.215 | 0.005 | 0.051 | 0.010 |
| −xz | −0.210 | −0.129 | −0.112 | −0.022 | −0.215 | −0.006 | 0.051 | 0.010 |
| +xy | −0.042 | 0.014 | −0.007 | 0.036 | 0.005 | 0.147 | 0.035 | 0.008 |
| −xy | 0.041 | −0.013 | 0.007 | −0.036 | −0.005 | −0.145 | 0.034 | 0.008 |

Each column of the stiffness is the difference between two such stresses over 0.012. So C₁₁ = (0.886 − (−0.890))/0.012 = 147.9 GPa. Making the matrix symmetric and giving it the relaxed structure's symmetry changes no entry by more than 0.1 GPa.

| C (GPa) | xx | yy | zz | yz | xz | xy |
| --- | --- | --- | --- | --- | --- | --- |
| xx | 147.9 | 77.7 | 76.5 | −1.7 | 34.9 | −6.9 |
| yy | 77.7 | 146.0 | 81.6 | −6.6 | 21.3 | 2.2 |
| zz | 76.5 | 81.6 | 145.5 | −3.6 | 18.6 | −1.2 |
| yz | −1.7 | −6.6 | −3.6 | 40.6 | 3.6 | 6.0 |
| xz | 34.9 | 21.3 | 18.6 | 3.6 | 35.9 | 0.9 |
| xy | −6.9 | 2.2 | −1.2 | 6.0 | 0.9 | 24.4 |

Its least eigenvalue is 20.9 GPa, so it resists every strain. Its inverse is the compliance S, and one over the sum of S's upper left nine entries is the static bulk modulus under even pressure, 81.4 GPa.

### Grüneisen parameters

The force constants were calculated again in each of the twelve strained cells. A mode with eigenvector e and angular frequency ω then has γᵢ = −⟨e|∂D/∂εᵢ|e⟩/(2ω²) = −∂ln ω/∂εᵢ, where D is the dynamical matrix, and its volume parameter is the mean of γ along x, y and z. The optical modes at Γ are these. Modes within 0.005 THz share their mean. No separate long-range electric term is added to the phonons, so the splitting of longitudinal from transverse optical modes is missing at Γ and rough near it.

| Mode | THz | Mostly | γ xx | γ yy | γ zz | γ volume |
| --- | --- | --- | --- | --- | --- | --- |
| 4 | 1.39 | Ag 59% | 2.52 | 2.79 | 0.87 | 2.06 |
| 5 | 1.78 | Ag 96% | 3.62 | 0.77 | 1.67 | 2.02 |
| 6 | 2.18 | Ag 80% | −0.16 | 0.84 | 0.78 | 0.49 |
| 7 | 2.56 | Ag 70% | 0.56 | 0.90 | 0.74 | 0.73 |
| 8 | 2.75 | Ag 58% | −0.20 | 1.40 | 1.26 | 0.82 |
| 9 | 3.09 | Zn 45% | −0.21 | −0.03 | 0.99 | 0.25 |
| 10 | 3.22 | Zn 36% | 0.37 | −0.32 | −0.18 | −0.04 |
| 11 | 3.80 | Zn 59% | 0.40 | 0.56 | 1.94 | 0.96 |
| 12 | 3.87 | Zn 51% | 0.32 | 1.63 | 1.25 | 1.07 |
| 13 | 4.08 | Zn 52% | 0.32 | 0.44 | 0.40 | 0.39 |
| 14 | 4.41 | O 52% | 0.74 | 1.36 | 0.78 | 0.96 |
| 15 | 4.49 | Zn 42% | 0.44 | 0.55 | 2.45 | 1.15 |
| 16 | 4.63 | Zn 49% | 0.97 | 0.65 | 0.54 | 0.72 |
| 17 | 4.94 | Zn 44% | −0.12 | 0.51 | 0.22 | 0.20 |
| 18 | 5.32 | O 45% | 1.42 | 0.76 | 3.03 | 1.74 |
| 19 | 5.85 | Zn 40% | 0.08 | 0.89 | 1.48 | 0.82 |
| 20 | 6.11 | O 60% | 0.85 | 1.61 | 1.43 | 1.30 |
| 21 | 6.64 | O 39% | 1.07 | 0.62 | 2.99 | 1.56 |
| 22 | 6.99 | Zn 39% | 1.18 | 2.05 | 2.06 | 1.76 |
| 23 | 7.29 | O 67% | 0.44 | 0.33 | 0.29 | 0.35 |
| 24 | 7.51 | O 57% | 1.71 | 1.38 | 0.61 | 1.23 |
| 25 | 7.81 | O 62% | 1.55 | 0.82 | 0.48 | 0.95 |
| 26 | 8.12 | O 49% | 1.10 | 1.23 | 0.28 | 0.87 |
| 27 | 8.99 | O 81% | 1.48 | 1.44 | 0.63 | 1.18 |
| 28 | 9.55 | O 87% | 0.43 | 0.61 | 0.87 | 0.64 |
| 29 | 10.07 | O 75% | 0.91 | 1.17 | 0.49 | 0.86 |
| 30 | 11.24 | O 82% | 0.28 | 0.96 | 0.54 | 0.59 |
| 31 | 11.76 | O 84% | 0.21 | 0.28 | 0.20 | 0.23 |
| 32 | 11.91 | O 75% | 0.21 | 0.44 | 0.81 | 0.48 |
| 33 | 12.31 | O 85% | 0.59 | 0.71 | 0.85 | 0.71 |
| 34 | 12.76 | O 89% | 0.71 | 0.77 | 0.91 | 0.79 |
| 35 | 13.26 | O 87% | 1.01 | 1.06 | 0.52 | 0.86 |
| 36 | 14.49 | O 87% | 0.75 | 1.24 | 0.45 | 0.81 |
| 37 | 14.91 | O 88% | 1.18 | 0.78 | 0.81 | 0.92 |
| 38 | 15.65 | O 84% | 1.53 | 1.13 | 0.70 | 1.12 |
| 39 | 16.58 | O 92% | 1.23 | 1.10 | 0.84 | 1.06 |
| 40 | 19.61 | O 92% | 1.76 | 1.60 | 0.98 | 1.45 |
| 41 | 23.39 | O 82% | 0.83 | 0.95 | 0.77 | 0.85 |
| 42 | 23.51 | O 82% | 0.81 | 0.83 | 0.64 | 0.76 |
| 43 | 24.16 | O 86% | 0.72 | 0.45 | 0.62 | 0.60 |
| 44 | 24.75 | O 84% | 0.59 | 0.85 | 0.87 | 0.77 |
| 45 | 25.11 | O 90% | 0.71 | 0.55 | 0.29 | 0.52 |
| 46 | 25.30 | O 84% | 0.37 | 0.71 | 0.51 | 0.53 |
| 47 | 25.71 | O 91% | 0.43 | 0.60 | 0.80 | 0.61 |
| 48 | 27.27 | O 88% | 0.55 | 0.25 | 1.31 | 0.71 |

Over the whole mesh, with the branches numbered by frequency at each wave vector:

| Branch | Range (THz) | Mean γ | Its standard deviation | Heat capacity at 300 K (k) | Mostly |
| --- | --- | --- | --- | --- | --- |
| 1 | 0.15 to 1.39 | 0.29 | 1.17 | 0.997 | Ag 73% |
| 2 | 0.31 to 1.61 | 0.47 | 1.02 | 0.996 | Ag 65% |
| 3 | 0.56 to 1.79 | 0.96 | 0.63 | 0.994 | Ag 73% |
| 4 | 1.43 to 2.03 | 0.77 | 0.68 | 0.993 | Ag 67% |
| 5 | 1.75 to 2.30 | 0.81 | 0.40 | 0.991 | Ag 63% |
| 6 | 2.04 to 2.62 | 0.77 | 0.40 | 0.988 | Ag 50% |
| 7 | 2.33 to 2.93 | 0.77 | 0.42 | 0.985 | Ag 39% |
| 8 | 2.73 to 3.11 | 0.90 | 0.43 | 0.982 | Zn 35% |
| 9 | 2.95 to 3.41 | 0.82 | 0.44 | 0.979 | Zn 40% |
| 10 | 3.16 to 3.62 | 0.75 | 0.33 | 0.976 | Zn 48% |
| 11 | 3.41 to 3.86 | 0.70 | 0.36 | 0.973 | Zn 48% |
| 12 | 3.53 to 4.03 | 0.69 | 0.36 | 0.970 | Zn 52% |
| 13 | 3.87 to 4.31 | 0.73 | 0.28 | 0.965 | Zn 42% |
| 14 | 4.19 to 4.57 | 0.85 | 0.26 | 0.960 | Zn 45% |
| 15 | 4.39 to 4.88 | 0.90 | 0.28 | 0.956 | Zn 39% |
| 16 | 4.61 to 5.05 | 1.05 | 0.34 | 0.952 | Zn 40% |
| 17 | 4.92 to 5.49 | 1.06 | 0.40 | 0.945 | O 41% |
| 18 | 5.11 to 5.75 | 1.23 | 0.28 | 0.938 | O 41% |
| 19 | 5.54 to 6.12 | 1.20 | 0.25 | 0.931 | O 40% |
| 20 | 5.87 to 6.37 | 1.20 | 0.33 | 0.925 | O 41% |
| 21 | 6.16 to 6.74 | 1.21 | 0.31 | 0.917 | O 53% |
| 22 | 6.50 to 7.17 | 0.96 | 0.45 | 0.905 | O 52% |
| 23 | 6.96 to 7.54 | 0.83 | 0.32 | 0.895 | O 50% |
| 24 | 7.30 to 7.99 | 1.01 | 0.23 | 0.884 | O 51% |
| 25 | 7.67 to 8.45 | 0.87 | 0.18 | 0.872 | O 64% |
| 26 | 8.19 to 8.92 | 0.97 | 0.09 | 0.855 | O 51% |
| 27 | 9.00 to 9.31 | 1.06 | 0.12 | 0.838 | O 81% |
| 28 | 9.34 to 9.68 | 0.86 | 0.13 | 0.828 | O 84% |
| 29 | 9.91 to 10.62 | 0.81 | 0.07 | 0.807 | O 83% |
| 30 | 11.04 to 11.50 | 0.50 | 0.10 | 0.768 | O 78% |
| 31 | 11.34 to 11.98 | 0.50 | 0.15 | 0.754 | O 85% |
| 32 | 11.90 to 12.33 | 0.50 | 0.17 | 0.736 | O 82% |
| 33 | 12.33 to 12.80 | 0.63 | 0.08 | 0.721 | O 84% |
| 34 | 12.70 to 13.47 | 0.74 | 0.09 | 0.706 | O 86% |
| 35 | 13.26 to 14.02 | 0.88 | 0.07 | 0.681 | O 90% |
| 36 | 13.98 to 14.91 | 0.83 | 0.09 | 0.655 | O 90% |
| 37 | 14.86 to 15.60 | 0.92 | 0.08 | 0.628 | O 87% |
| 38 | 15.64 to 16.33 | 1.04 | 0.04 | 0.594 | O 88% |
| 39 | 16.57 to 16.92 | 1.07 | 0.02 | 0.570 | O 90% |
| 40 | 19.60 to 20.31 | 1.44 | 0.02 | 0.461 | O 92% |
| 41 | 23.22 to 23.53 | 0.85 | 0.06 | 0.348 | O 82% |
| 42 | 23.49 to 24.27 | 0.73 | 0.04 | 0.333 | O 85% |
| 43 | 24.16 to 24.72 | 0.61 | 0.05 | 0.320 | O 86% |
| 44 | 24.71 to 25.18 | 0.66 | 0.07 | 0.307 | O 87% |
| 45 | 25.05 to 25.42 | 0.57 | 0.04 | 0.298 | O 89% |
| 46 | 25.30 to 25.95 | 0.58 | 0.05 | 0.289 | O 87% |
| 47 | 25.72 to 26.64 | 0.59 | 0.04 | 0.276 | O 84% |
| 48 | 27.25 to 28.19 | 0.68 | 0.02 | 0.243 | O 86% |

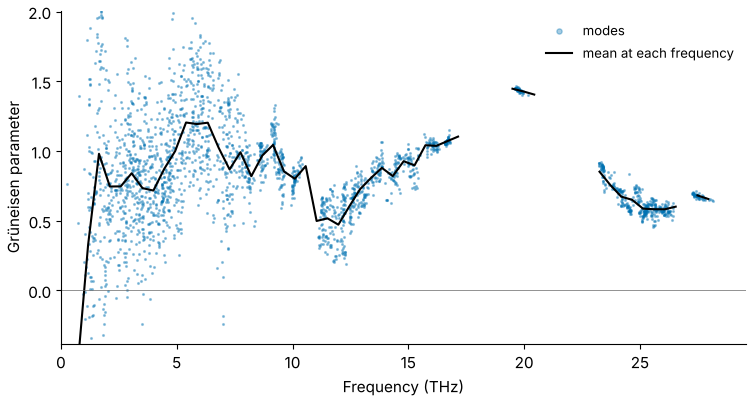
The volume Grüneisen parameters of 2,500 modes of S1 picked at random from the mesh, of which 26 lie outside the plot. A positive one softens as the crystal swells. Modes with a negative one hold 2.8% of the heat capacity at 300 K.

### Expansion to first order

Warming at a fixed cell builds up a thermal pressure, positive in compression, whose slope with temperature is Σ c·γᵢ/V over the modes, where c is a mode's heat capacity. Letting the cell yield turns that into α = S·Σ c·γ/V. At 300 K, Cv = 2.3054 k per atom and V = 12.606 Å³ per atom, so Cv/V = 2.5249 MPa/K.

| Direction | γ, weighted by heat capacity | Thermal pressure's slope (MPa/K) | α (10⁻⁶/K) |
| --- | --- | --- | --- |
| xx | 0.722 | 1.824 | 5.41 |
| yy | 0.866 | 2.187 | 8.05 |
| zz | 0.942 | 2.379 | 10.57 |
| yz | 0.065 | 0.163 | 7.06 |
| xz | 0.077 | 0.195 | −10.85 |
| xy | 0.026 | 0.066 | 2.67 |

The first three add up to a volume coefficient of 24.0×10⁻⁶/K, and the shears are engineering strains. The tensor's principal values are 0.7, 8.5, 14.8×10⁻⁶/K. Zero-point motion alone swells the static cell by 0.64% in volume. The heat capacity at constant pressure adds T·V·α·C·α, which is 0.0142 k per atom at 300 K.

| T (K) | γ = αBV/Cv | α along a (10⁻⁶/K) | along b | along c | α volume | Volume over the static one (%) | Cp (J/(K mol of atoms)) |
| --- | --- | --- | --- | --- | --- | --- | --- |
| 30 | 0.849 | 1.30 | 0.38 | 1.92 | 3.22 | 0.644 | 2.341 |
| 40 | 0.855 | 1.65 | 0.68 | 3.09 | 5.06 | 0.648 | 3.658 |
| 50 | 0.859 | 1.91 | 0.98 | 4.29 | 6.85 | 0.654 | 4.929 |
| 75 | 0.859 | 2.45 | 1.85 | 6.70 | 10.74 | 0.677 | 7.725 |
| 100 | 0.849 | 2.93 | 2.83 | 8.17 | 13.73 | 0.707 | 10.004 |
| 125 | 0.836 | 3.38 | 3.78 | 9.03 | 16.05 | 0.745 | 11.884 |
| 150 | 0.823 | 3.78 | 4.63 | 9.56 | 17.88 | 0.787 | 13.460 |
| 200 | 0.802 | 4.46 | 5.98 | 10.16 | 20.63 | 0.884 | 15.960 |
| 250 | 0.786 | 4.99 | 6.95 | 10.54 | 22.59 | 0.992 | 17.845 |
| 300 | 0.774 | 5.40 | 7.65 | 10.83 | 24.03 | 1.109 | 19.287 |
| 350 | 0.766 | 5.72 | 8.15 | 11.05 | 25.10 | 1.232 | 20.397 |
| 400 | 0.760 | 5.95 | 8.52 | 11.24 | 25.92 | 1.360 | 21.260 |
| 450 | 0.755 | 6.13 | 8.80 | 11.39 | 26.54 | 1.491 | 21.937 |
| 500 | 0.751 | 6.28 | 9.01 | 11.51 | 27.03 | 1.625 | 22.476 |
| 600 | 0.746 | 6.48 | 9.30 | 11.69 | 27.72 | 1.899 | 23.266 |
| 700 | 0.743 | 6.61 | 9.49 | 11.81 | 28.18 | 2.178 | 23.808 |
| 800 | 0.741 | 6.70 | 9.62 | 11.89 | 28.49 | 2.462 | 24.201 |
| 900 | 0.739 | 6.76 | 9.71 | 11.96 | 28.71 | 2.748 | 24.499 |
| 1000 | 0.738 | 6.81 | 9.78 | 12.00 | 28.87 | 3.036 | 24.734 |

Under 30 K the mesh is too coarse for the few modes that count.

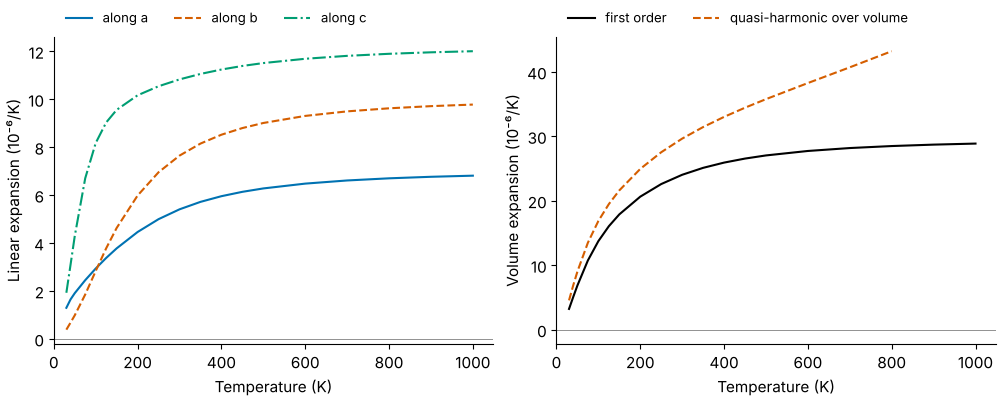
The coefficients of thermal expansion of S1, along the conventional cell's axes to first order (left) and of its volume (right). The quasi-harmonic curve ends where its least free energy leaves the volumes in the fit, or at 1,000 K.

### The quasi-harmonic approximation over volume

At each of these volumes the cell's shape and the atoms were relaxed in the static potential, and the phonons were calculated again. Energies are in meV per atom, the static one being measured from the static minimum.

| Change (%) | Volume (Å³/atom) | Static energy | Static pressure (GPa) | Lowest mode (THz) | Mean (THz) | Phonons' free energy at 0 K | 300 K | 600 K | 900 K | In the fit |
| --- | --- | --- | --- | --- | --- | --- | --- | --- | --- | --- |
| −3.5 | 12.165 | 4.02 | 2.960 | 0.14 | 10.667 | 66.17 | 29.41 | −68.60 | −203.18 | yes |
| −2.0 | 12.354 | 1.30 | 1.662 | 0.13 | 10.576 | 65.61 | 28.46 | −70.22 | −205.52 | yes |
| −1.0 | 12.480 | 0.32 | 0.823 | 0.14 | 10.512 | 65.21 | 27.75 | −71.43 | −207.29 | yes |
| 0.0 | 12.606 | 0.00 | 0.000 | 0.15 | 10.447 | 64.81 | 27.07 | −72.59 | −208.96 | yes |
| 1.0 | 12.733 | 0.32 | −0.801 | 0.13 | 10.379 | 64.39 | 26.31 | −73.91 | −210.88 | yes |
| 2.0 | 12.859 | 1.25 | −1.570 | 0.15 | 10.311 | 63.96 | 25.53 | −75.27 | −212.85 | yes |
| 3.5 | 13.048 | 3.75 | −2.646 | 0.11 | 10.212 | 63.35 | 24.32 | −77.39 | −215.94 | yes |
| 5.0 | 13.237 | 7.44 | −3.565 | 0.09i | 10.121 | 62.78 | 23.00 | −79.77 | −219.43 | no |
| 7.0 | 13.489 | 13.64 | −4.098 | 0.23i | 10.077 | 62.51 | 21.60 | −82.49 | −223.46 | no |
| 9.5 | 13.804 | 21.30 | −3.853 | 0.20i | 10.133 | 62.86 | 22.32 | −81.25 | −221.68 | no |

Modes that are imaginary or under 0.1 THz are left out of the sums, and take their entropy with them. So the fit uses the longest run of volumes round the static one in which a real lowest mode keeps a third of its frequency, the share that is left out changes by under 0.05%, the cell relaxed, and the results lie on smooth curves.

The static energy is fitted by a third-order Birch–Murnaghan curve, which gives the calculated pressures within 0.03 GPa, and the phonons' free energy by a parabola, which misses it at 300 K by at most 0.017 meV per atom. Their sum F is least at the equilibrium volume. There B = V·∂²F/∂V², α = (∂s/∂V)/B with s the entropy, and Cp = Cv + T·V·B·α².

| T (K) | Volume (Å³/atom) | B (GPa) | α volume (10⁻⁶/K) | The same to first order | Cp (J/(K mol of atoms)) |
| --- | --- | --- | --- | --- | --- |
| 0 | 12.6888 | 78.6 | 0.0 | 0.0 | 0.000 |
| 50 | 12.6912 | 78.4 | 9.0 | 6.8 | 4.970 |
| 75 | 12.6947 | 78.1 | 13.5 | 10.7 | 7.774 |
| 100 | 12.6996 | 77.8 | 16.9 | 13.7 | 10.056 |
| 125 | 12.7053 | 77.4 | 19.5 | 16.0 | 11.940 |
| 150 | 12.7119 | 77.0 | 21.6 | 17.9 | 13.520 |
| 200 | 12.7267 | 76.3 | 24.9 | 20.6 | 16.028 |
| 250 | 12.7435 | 75.4 | 27.5 | 22.6 | 17.923 |
| 300 | 12.7618 | 74.6 | 29.6 | 24.0 | 19.375 |
| 350 | 12.7812 | 73.7 | 31.4 | 25.1 | 20.498 |
| 400 | 12.8020 | 72.8 | 33.0 | 25.9 | 21.375 |
| 450 | 12.8236 | 71.8 | 34.4 | 26.5 | 22.069 |
| 500 | 12.8461 | 70.9 | 35.8 | 27.0 | 22.627 |
| 600 | 12.8937 | 69.0 | 38.3 | 27.7 | 23.466 |
| 700 | 12.9447 | 67.0 | 40.7 | 28.2 | 24.075 |
| 800 | 12.9990 | 65.0 | 43.2 | 28.5 | 24.553 |

By 900 K the least free energy has left the volumes in the fit, and no value is given.

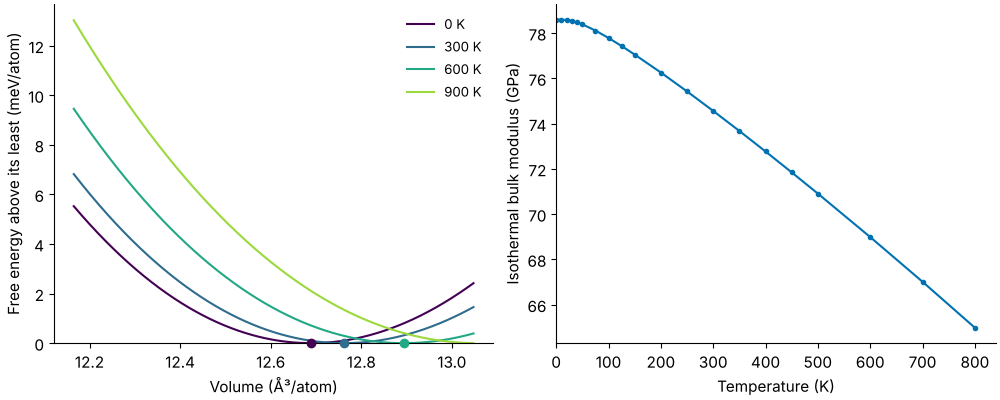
The fitted quasi-harmonic free energy of S1 against volume, each curve measured from its own lowest value, with a dot on each minimum that lies inside the range (left). The bulk modulus is the curvature at the minimum (right).

### Error bars

The first-order calculation was repeated with a supercell of 1488 atoms, a mesh of 8×8×6 and strains of ±1.0%. Its lowest mode is 0.22i THz. At 300 K the two runs give the following.

| Run | α along a (10⁻⁶/K) | along b | along c | α volume | γ = αBV/Cv | Static B (GPa) | Cp (J/(K mol of atoms)) | Entropy (J/(K mol of atoms)) |
| --- | --- | --- | --- | --- | --- | --- | --- | --- |
| Main | 5.40 | 7.65 | 10.83 | 24.03 | 0.77 | 81.38 | 19.29 | 24.04 |
| Repeated | 5.40 | 7.87 | 11.17 | 24.59 | 0.79 | 81.27 | 19.29 | 24.04 |

The fit over volume was repeated without an outer volume.

| Fit | B (GPa) | α volume (10⁻⁶/K) |
| --- | --- | --- |
| All volumes | 74.56 | 29.64 |
| Without the smallest | 74.59 | 29.62 |
| Without the largest | 75.36 | 29.18 |

The potential was tested against r²SCAN+rVV10 in a cell of 16 atoms of S1, at rest and with every atom moved at random by about 0.06 Å along each axis, one way and then the opposite way. The part of the forces that changes sign is harmonic, and the part that keeps its sign is anharmonic.

| Part | DFT's rms force (eV/Å) | The potential's over DFT's, by least squares | Rms miss |
| --- | --- | --- | --- |
| Harmonic | 1.2935 | 1.07 | 7% |
| Anharmonic | 0.2538 | 1.10 | 12% |

Scaling each set of constants to match DFT gives a further row. The expansion goes as the cubic constants over the square of the harmonic ones, γ as their plain ratio, B as the harmonic ones, and the entropy as −1.5R times their logarithm.

| Value | Source | Arithmetic | Change |
| --- | --- | --- | --- |
| Volume expansion, first order (10⁻⁶/K) | supercell, mesh and strain | 24.59 − 24.03 | 0.56 |
| Volume expansion, first order (10⁻⁶/K) | the two theories | 29.64 − 24.03 | 5.61 |
| Volume expansion, first order (10⁻⁶/K) | the potential against DFT | 24.03 × (1.07²/1.10 − 1) | 0.98 |
| Volume expansion, quasi-harmonic over volume (10⁻⁶/K) | the two theories | 24.03 − 29.64 | −5.61 |
| Volume expansion, quasi-harmonic over volume (10⁻⁶/K) | the fit's range | 29.18 − 29.64 | −0.46 |
| Volume expansion, quasi-harmonic over volume (10⁻⁶/K) | the potential against DFT | 29.64 × (1.07²/1.10 − 1) | 1.21 |
| Grüneisen parameter, αBV/Cv | supercell, mesh and strain | 0.79 − 0.77 | 0.02 |
| Grüneisen parameter, αBV/Cv | the two theories | 5.61 × 0.0322, which is BV/Cv in 10⁶ K | 0.18 |
| Grüneisen parameter, αBV/Cv | the potential against DFT | 0.77 × (1.07/1.10 − 1) | −0.02 |
| Cp (J/(K mol of atoms)) | supercell, mesh and strain | 19.29 − 19.29 | 0.00 |
| Cp (J/(K mol of atoms)) | the expansion's bar | 2 × 5.72/24.03 × 0.12, which is Cp − Cv | 0.06 |
| Vibrational entropy (J/(K mol of atoms)) | supercell, mesh and strain | 24.04 − 24.04 | 0.00 |
| Vibrational entropy (J/(K mol of atoms)) | the potential against DFT | 1.5R × ln 1.07 | 0.84 |
| Static bulk modulus (GPa) | supercell, mesh and strain | 81.27 − 81.38 | −0.11 |
| Static bulk modulus (GPa) | the potential against DFT | 81.38 × (1/1.07 − 1) | −5.32 |
| Bulk modulus, quasi-harmonic over volume (GPa) | the fit's range | 75.36 − 74.56 | 0.80 |
| Bulk modulus, quasi-harmonic over volume (GPa) | the potential against DFT | 74.56 × (1/1.07 − 1) | −4.88 |

A value's bar is the root of the sum of the squares of its changes, and at least one in the last place that is printed.

## The polymorph's values

| At 300 K | Value | Error bar | The bar covers |
| --- | --- | --- | --- |
| Volume expansion, first order (10⁻⁶/K) | 24.0 | ±5.7 | supercell, mesh and strain; the two theories; the potential against DFT |
| Volume expansion, quasi-harmonic over volume (10⁻⁶/K) | 29.6 | ±5.8 | the two theories; the fit's range; the potential against DFT |
| Grüneisen parameter, αBV/Cv | 0.77 | ±0.18 | supercell, mesh and strain; the two theories; the potential against DFT |
| Cp (J/(K mol of atoms)) | 19.29 | ±0.06 | supercell, mesh and strain; the expansion's bar |
| Vibrational entropy (J/(K mol of atoms)) | 24.04 | ±0.84 | supercell, mesh and strain; the potential against DFT |
| Static bulk modulus (GPa) | 81.4 | ±5.3 | supercell, mesh and strain; the potential against DFT |
| Bulk modulus, quasi-harmonic over volume (GPa) | 74.6 | ±4.9 | the fit's range; the potential against DFT |
| Cp (J/(g K)) | 0.437 | ±0.001 | supercell, mesh and strain; the expansion's bar |
| Debye temperature of the hot limit, from the mean square frequency (K) | 813 | not calculated | nothing |

The linear expansion of S1 at 300 K, to first order and in 10⁻⁶/K, is:

| Run | Along a | Along b | Along c | Least principal value | Middle | Greatest |
| --- | --- | --- | --- | --- | --- | --- |
| Main | 5.4 | 7.6 | 10.8 | 0.7 | 8.5 | 14.8 |
| Repeated with other settings | 5.4 | 7.9 | 11.2 | 0.6 | 8.1 | 15.9 |

As a test, six supercells were drawn from the harmonic phonons' own distribution of displacements, with zero-point motion. This is the rms force that the harmonic constants miss in them, as a share of the whole, at the first of 100, 300 and 600 K where it passes 40%. The test's supercell is smaller than the phonons', and has harmonic constants of its own. A large share need not shift an element's mean frequency much.

| T (K) | All atoms of S1 | O | Zn | As | Ag |
| --- | --- | --- | --- | --- | --- |
| 300 | 24% | 24% | 34% | 20% | 44% |

No bar covers anharmonicity beyond the quasi-harmonic level or the functional's error. The test against DFT enters only as overall ratios of the forces in a fixed cell, and strains nothing, so the potential's error can be far over these bars, most of all in the bulk modulus. For Ag in S1 44% of the rms force isn't harmonic at 300 K, so that element's motion is rough from there. No separate long-range electric term is added to the phonons, so the splitting of longitudinal from transverse optical modes is missing at Γ and rough near it. Values above room temperature assume that the phase survives.
